# Charges and bonding: Ba4SnW3O14, polymorph S1

The nominal charges in Ba4SnW3O14 are Ba +2, Sn +2, W +6 and O -2.

It is one ordered structure, in space group Cm.

Bader's analysis divides space at the surfaces across which the electron density has no gradient, so that each nucleus has a basin. The basins were found in the density of all electrons, rebuilt from the projector-augmented waves, with the weights of Yu and Trinkle in critic2. The smooth valence density was then added up in them, since a grid can't resolve the cusps at the nuclei.

The cell has 22 atoms, and these vectors in Å, which fix the axes x, y and z and all fractional coordinates: a₁ = (-2.1915, 0.0000, 6.8345); a₂ = (4.2399, -5.7914, 0.0010); a₃ = (4.2399, 5.7914, 0.0010). The density is that of r²SCAN+rVV10 in VASP at 600 eV, on a 4×4×4 mesh of k-points, and is tabulated on a grid of 108×108×108 points.

```
       N       E                     dE             d eps       ncg     rms          rms(c)
DAV:   1    -0.434960597613E+03   -0.43496E+03   -0.65517E+00  9040   0.167E+01    0.743E+01
DAV:   2    -0.434775299232E+03    0.18530E+00   -0.73710E-01 10176   0.722E+00    0.414E+01
DAV:   3    -0.434792425944E+03   -0.17127E-01   -0.19058E-01  9660   0.430E+00    0.729E+00
DAV:   4    -0.434783786492E+03    0.86395E-02   -0.38595E-02  9544   0.209E+00    0.948E-01
DAV:   5    -0.434784551662E+03   -0.76517E-03   -0.17427E-02  9400   0.731E-01    0.475E-01
DAV:   6    -0.434784279568E+03    0.27209E-03   -0.24900E-03  9670   0.531E-01    0.153E-01
DAV:   7    -0.434784282349E+03   -0.27815E-05   -0.55697E-04  9208   0.161E-01    0.613E-02
DAV:   8    -0.434784242124E+03    0.40225E-04   -0.21209E-04  8694   0.142E-01    0.203E-02
DAV:   9    -0.434784236934E+03    0.51900E-05   -0.33769E-05  6268   0.479E-02
   1 F= -.43478424E+03 E0= -.43478424E+03  d E =-.263027E-76
```

This is critic2's table, with the atoms in order of atomic number. Volumes are in bohr³, each of 0.14818 Å³. The last column has the valence electrons in each basin, and the columns cp, ncp and mult, which label the sites, aren't used. Nor are Pop and Lap, the sums of the whole density and its Laplacian, which the cusps spoil.

```
* Integrated atomic properties
# Integrable properties 1 to 4
# Id   cp   ncp   Name  Z   mult     Volume            Pop             Lap          electrons
  1    1    1      O    8   --   9.94868988E+01  9.12563367E+00  3.16806131E-02  7.14587130E+00
  2    2    2      O    8   --   8.21108575E+01  9.24938040E+00 -3.78858635E-01  7.25906872E+00
  3    3    1      O    8   --   9.94868988E+01  9.12563367E+00  3.16806130E-02  7.14587130E+00
  4    4    2      O    8   --   8.21108575E+01  9.24938040E+00 -3.78858635E-01  7.25906872E+00
  5    5    3      O    8   --   9.08528117E+01  9.19209458E+00 -5.59509983E-01  7.14115374E+00
  6    6    3      O    8   --   9.08528117E+01  9.19209458E+00 -5.59509983E-01  7.14115374E+00
  7    7    4      O    8   --   9.88951637E+01  9.19250100E+00 -1.54288563E+00  7.16045314E+00
  8    8    5      O    8   --   9.50954037E+01  9.28878319E+00 -1.19227702E+00  7.31690863E+00
  9    9    4      O    8   --   9.88951637E+01  9.19250100E+00 -1.54288563E+00  7.16045314E+00
  10   10   5      O    8   --   9.50954037E+01  9.28878319E+00 -1.19227702E+00  7.31690863E+00
  11   11   6      O    8   --   9.02822383E+01  9.25128756E+00 -2.55496844E+00  7.28602295E+00
  12   12   7      O    8   --   9.72005478E+01  9.18685993E+00 -1.65308003E-01  7.18555842E+00
  13   13   8      O    8   --   9.32905153E+01  9.15943869E+00  4.17895334E-01  7.14292102E+00
  14   14   8      O    8   --   9.32905153E+01  9.15943869E+00  4.17895334E-01  7.14292102E+00
  15   15   9      Sn   50  --   1.54431878E+02  4.71559513E+01 -9.25592970E-01  1.26341949E+01
  16   16   10     Ba   56  --   1.51641041E+02  5.22610043E+01 -1.17758700E+00  8.35475236E+00
  17   17   11     Ba   56  --   1.50779681E+02  5.21090428E+01  5.32556632E+00  8.39228086E+00
  18   18   12     Ba   56  --   1.57479934E+02  5.22564183E+01  3.40539203E+00  8.37506017E+00
  19   19   12     Ba   56  --   1.57479934E+02  5.22564183E+01  3.40539203E+00  8.37506017E+00
  20   20   13     W    74  --   6.05508701E+01  6.74665975E+01 -6.09990601E-01  1.09943329E+01
  21   21   14     W    74  --   6.29434139E+01  6.70781136E+01 -1.27496361E-01  1.10349925E+01
  22   22   14     W    74  --   6.29434139E+01  6.70781136E+01 -1.27496361E-01  1.10349925E+01
------------------------------------------------------------------------------------------------
  Sum                            2.26519625E+03  5.86515470E+02 -6.42535747E-11  1.80000001E+02
```

critic2 took 2.4 s, reading the grids included, with 16 threads (AMD EPYC).

The basins hold 180.000 of the cell's 180 valence electrons, and fill 335.67 of its 335.67 Å³. An atom's charge is the valence count that the calculation gives it, less the electrons N in its basin. Its radius is that of a sphere of the basin's volume.

| Site | Atoms | Fractional position | Valence | N | Charge (e) | Volume (Å³) | Radius (Å) |
| --- | --- | --- | --- | --- | --- | --- | --- |
| Ba1 | 1 | 0.072 0.003 0.003 | 10 | 8.355 | +1.645 | 22.47 | 1.75 |
| Ba2 | 1 | 0.022 0.467 0.467 | 10 | 8.392 | +1.608 | 22.34 | 1.75 |
| Ba3 | 2 | 0.525 0.588 0.068 | 10 | 8.375 | +1.625 | 23.34 | 1.77 |
| Sn | 1 | 0.573 0.570 0.570 | 14 | 12.634 | +1.366 | 22.88 | 1.76 |
| W1 | 1 | 0.589 0.099 0.099 | 14 | 10.994 | +3.006 | 8.97 | 1.29 |
| W2 | 2 | 0.987 0.490 0.986 | 14 | 11.035 | +2.965 | 9.33 | 1.31 |
| O1 | 2 | 0.150 0.597 0.858 | 6 | 7.146 | -1.146 | 14.74 | 1.52 |
| O2 | 2 | 0.808 0.044 0.293 | 6 | 7.259 | -1.259 | 12.17 | 1.43 |
| O3 | 2 | 0.965 0.175 0.712 | 6 | 7.141 | -1.141 | 13.46 | 1.48 |
| O4 | 2 | 0.183 0.427 0.138 | 6 | 7.160 | -1.160 | 14.65 | 1.52 |
| O5 | 2 | 0.754 0.773 0.481 | 6 | 7.317 | -1.317 | 14.09 | 1.50 |
| O6 | 1 | 0.625 0.338 0.338 | 6 | 7.286 | -1.286 | 13.38 | 1.47 |
| O7 | 1 | 0.643 0.899 0.899 | 6 | 7.186 | -1.186 | 14.40 | 1.51 |
| O8 | 2 | 0.416 0.176 0.939 | 6 | 7.143 | -1.143 | 13.82 | 1.49 |

For an error bar the charges were found again in r²SCAN with lighter settings: 500 eV, a 2×2×2 mesh, a grid of 90×90×90 points and no rVV10.

```
* Integrated atomic properties
# Integrable properties 1 to 4
# Id   cp   ncp   Name  Z   mult     Volume            Pop             Lap          electrons
  1    1    1      O    8   --   9.94087913E+01  9.08830137E+00 -1.70543279E+00  7.14392027E+00
  2    2    2      O    8   --   8.21113194E+01  9.22263550E+00 -6.16801209E+00  7.25945096E+00
  3    3    1      O    8   --   9.94087913E+01  9.08830137E+00 -1.70543280E+00  7.14392027E+00
  4    4    2      O    8   --   8.21113194E+01  9.22263550E+00 -6.16801209E+00  7.25945096E+00
  5    5    3      O    8   --   9.07865734E+01  9.22004808E+00  1.62538176E+01  7.13863125E+00
  6    6    3      O    8   --   9.07865734E+01  9.22004808E+00  1.62538176E+01  7.13863125E+00
  7    7    4      O    8   --   9.88989531E+01  9.09410562E+00 -1.24147828E+01  7.15880313E+00
  8    8    5      O    8   --   9.50398941E+01  9.28347570E+00 -2.03227637E+01  7.31745852E+00
  9    9    4      O    8   --   9.88989531E+01  9.09410562E+00 -1.24147828E+01  7.15880313E+00
  10   10   5      O    8   --   9.50398941E+01  9.28347570E+00 -2.03227637E+01  7.31745852E+00
  11   11   6      O    8   --   9.02478929E+01  9.23529451E+00  1.25230279E+01  7.28619939E+00
  12   12   7      O    8   --   9.71557063E+01  9.49882599E+00  6.09394922E+00  7.18413041E+00
  13   13   8      O    8   --   9.32142022E+01  9.08040993E+00  2.99197499E+00  7.14085158E+00
  14   14   8      O    8   --   9.32142022E+01  9.08040993E+00  2.99197499E+00  7.14085158E+00
  15   15   9      Sn   50  --   1.54379427E+02  4.62072107E+01 -8.18589490E+00  1.26341831E+01
  16   16   10     Ba   56  --   1.51658656E+02  5.17187953E+01  2.99450366E+01  8.35380303E+00
  17   17   11     Ba   56  --   1.50772695E+02  1.18907639E+02  5.69610407E+01  8.39062401E+00
  18   18   12     Ba   56  --   1.57510061E+02  5.48932272E+01 -1.82263095E+01  8.37331214E+00
  19   19   12     Ba   56  --   1.57510061E+02  5.48932272E+01 -1.82263095E+01  8.37331214E+00
  20   20   13     W    74  --   6.07160166E+01  1.14052188E+02 -7.07309241E+00  1.10002223E+01
  21   21   14     W    74  --   6.31631349E+01  7.46133648E+01 -5.54052522E+00  1.10429915E+01
  22   22   14     W    74  --   6.31631349E+01  7.46133648E+01 -5.54052522E+00  1.10429915E+01
------------------------------------------------------------------------------------------------
  Sum                            2.26519625E+03  7.18611089E+02 -3.98969746E-12  1.80000001E+02
```

critic2 took 2.4 s, reading the grids included, with 16 threads (AMD EPYC).

Then they were found with those settings in the hybrid HSE06.

```
       N       E                     dE             d eps       ncg     rms          rms(c)
DAV:   1    -0.223353323910E+03   -0.22335E+03   -0.60535E+00  1952   0.127E+01    0.934E+01
DAV:   2    -0.223385241092E+03   -0.31917E-01   -0.40536E-01  2488   0.462E+00    0.101E+02
DAV:   3    -0.223363592976E+03    0.21648E-01   -0.49493E-02  2480   0.132E+00    0.846E+01
DAV:   4    -0.223359710649E+03    0.38823E-02   -0.16170E-02  2464   0.636E-01    0.662E+01
DAV:   5    -0.223358603479E+03    0.11072E-02   -0.36068E-03  1944   0.365E-01    0.497E+01
DAV:   6    -0.223358121697E+03    0.48178E-03   -0.91731E-04  1080   0.280E-01    0.373E+01
DAV:   7    -0.223358054039E+03    0.67659E-04   -0.14499E-03  1272   0.355E-01    0.279E+01
DAV:   8    -0.223358141535E+03   -0.87497E-04   -0.11801E-03  1136   0.289E-01    0.209E+01
DAV:   9    -0.223358180522E+03   -0.38986E-04   -0.34111E-04   968   0.264E-01    0.157E+01
DAV:  10    -0.223358236210E+03   -0.55689E-04   -0.44281E-04   992   0.267E-01    0.118E+01
DAV:  11    -0.223358282495E+03   -0.46284E-04   -0.24581E-04   952   0.224E-01    0.888E+00
DAV:  12    -0.223358322234E+03   -0.39739E-04   -0.20208E-04   904   0.244E-01    0.668E+00
DAV:  13    -0.223358358862E+03   -0.36629E-04   -0.19452E-04   888   0.207E-01    0.503E+00
DAV:  14    -0.223358388493E+03   -0.29631E-04   -0.15424E-04   888   0.219E-01
   1 F= -.22335839E+03 E0= -.22335839E+03  d E =-.315555E-27
```

```
* Integrated atomic properties
# Integrable properties 1 to 4
# Id   cp   ncp   Name  Z   mult     Volume            Pop             Lap          electrons
  1    1    1      O    8   --   9.96926668E+01  9.10532180E+00 -1.77112835E+00  7.16071218E+00
  2    2    2      O    8   --   8.23070572E+01  9.24183797E+00 -4.22668276E+00  7.27828750E+00
  3    3    1      O    8   --   9.96926337E+01  9.10531747E+00 -1.77145915E+00  7.16070734E+00
  4    4    2      O    8   --   8.23071298E+01  9.24184214E+00 -4.22648497E+00  7.27829095E+00
  5    5    3      O    8   --   9.09783171E+01  9.23619068E+00  1.54251512E+01  7.15458074E+00
  6    6    3      O    8   --   9.09783043E+01  9.23619170E+00  1.54257423E+01  7.15458270E+00
  7    7    4      O    8   --   9.92823854E+01  9.11272403E+00 -7.87209874E+00  7.17712947E+00
  8    8    5      O    8   --   9.54369834E+01  9.30153108E+00 -2.11694517E+01  7.33544434E+00
  9    9    4      O    8   --   9.92824369E+01  9.11272111E+00 -7.87216797E+00  7.17712798E+00
  10   10   5      O    8   --   9.54370184E+01  9.30153318E+00 -2.11699340E+01  7.33544656E+00
  11   11   6      O    8   --   9.05659384E+01  9.25330896E+00  1.03677773E+01  7.30403815E+00
  12   12   7      O    8   --   9.75332358E+01  9.51842550E+00  4.88832100E+00  7.20355102E+00
  13   13   8      O    8   --   9.34908001E+01  9.09793080E+00  4.01969286E+00  7.15811800E+00
  14   14   8      O    8   --   9.34908545E+01  9.09793225E+00  4.01953010E+00  7.15812089E+00
  15   15   9      Sn   50  --   1.53933990E+02  4.61859188E+01 -7.44466530E+00  1.26134606E+01
  16   16   10     Ba   56  --   1.50946035E+02  5.17043388E+01  2.51228187E+01  8.33972080E+00
  17   17   11     Ba   56  --   1.50008389E+02  1.18892411E+02  5.39129411E+01  8.37629432E+00
  18   18   12     Ba   56  --   1.56766785E+02  5.48774288E+01 -1.83647359E+01  8.35799965E+00
  19   19   12     Ba   56  --   1.56766767E+02  5.48774303E+01 -1.83650268E+01  8.35799973E+00
  20   20   13     W    74  --   6.04791310E+01  1.13996667E+02 -7.76004068E+00  1.09447004E+01
  21   21   14     W    74  --   6.29095844E+01  7.45571744E+01 -5.58400023E+00  1.09868383E+01
  22   22   14     W    74  --   6.29098109E+01  7.45572048E+01 -5.58409807E+00  1.09868493E+01
------------------------------------------------------------------------------------------------
  Sum                            2.26519625E+03  7.18611382E+02 -3.94804189E-11  1.80000001E+02
```

The error bar is the root of the sum of the squares of the two changes in each element's mean. It covers the settings and the choice between these two functionals, and not the choice of how to divide space.

| Element | First run (e) | Lighter settings (e) | HSE06 (e) | ± |
| --- | --- | --- | --- | --- |
| Ba | +1.626 | +1.627 | +1.642 | 0.015 |
| Sn | +1.366 | +1.366 | +1.386 | 0.021 |
| W | +2.979 | +2.971 | +3.027 | 0.056 |
| O | -1.200 | -1.199 | -1.217 | 0.018 |

Hirshfeld's rule divides space otherwise. It shares the density at each point among the atoms in proportion to their free, neutral densities, and usually gives smaller charges. Here it was applied to the smooth valence density of the first run.

```
* Integrated atomic properties
# Integrable properties 1 to 4
# Id   cp   ncp   Name  Z   mult     Volume            Pop             Lap          electrons
  1    1    1      O    8   --   6.08697323E+01  8.28833159E+00 -2.31166882E+00  6.30037688E+00
  2    2    2      O    8   --   5.16026353E+01  8.28498675E+00 -2.67343641E+00  6.28757908E+00
  3    3    1      O    8   --   6.08697323E+01  8.28833159E+00 -2.31166882E+00  6.30037688E+00
  4    4    2      O    8   --   5.16026353E+01  8.28498675E+00 -2.67343641E+00  6.28757908E+00
  5    5    3      O    8   --   5.59486540E+01  8.30091399E+00 -2.47766548E+00  6.24130756E+00
  6    6    3      O    8   --   5.59486540E+01  8.30091399E+00 -2.47766548E+00  6.24130756E+00
  7    7    4      O    8   --   6.01731880E+01  8.34552952E+00 -2.35882453E+00  6.30586882E+00
  8    8    5      O    8   --   5.58053897E+01  8.30121841E+00 -2.67562240E+00  6.32434446E+00
  9    9    4      O    8   --   6.01731880E+01  8.34552952E+00 -2.35882453E+00  6.30586882E+00
  10   10   5      O    8   --   5.58053897E+01  8.30121841E+00 -2.67562240E+00  6.32434446E+00
  11   11   6      O    8   --   5.44462370E+01  8.28837610E+00 -2.64594809E+00  6.31709303E+00
  12   12   7      O    8   --   5.92138782E+01  8.31030256E+00 -2.43202726E+00  6.30210551E+00
  13   13   8      O    8   --   5.85427279E+01  8.32111233E+00 -2.34432726E+00  6.29632495E+00
  14   14   8      O    8   --   5.85427279E+01  8.32111233E+00 -2.34432726E+00  6.29632495E+00
  15   15   9      Sn   50  --   1.77242730E+02  4.79971205E+01  2.22412725E+00  1.34915003E+01
  16   16   10     Ba   56  --   2.17108274E+02  5.35320311E+01  4.58020846E+00  9.61250657E+00
  17   17   11     Ba   56  --   2.20585643E+02  5.33777497E+01  4.40816565E+00  9.64755860E+00
  18   18   12     Ba   56  --   2.26105214E+02  5.34922144E+01  4.29611125E+00  9.59781227E+00
  19   19   12     Ba   56  --   2.26105214E+02  5.34922144E+01  4.29611125E+00  9.59781227E+00
  20   20   13     W    74  --   1.29612926E+02  6.97436991E+01  5.08689165E+00  1.33180457E+01
  21   21   14     W    74  --   1.34445741E+02  6.92987886E+01  4.93472481E+00  1.33019815E+01
  22   22   14     W    74  --   1.34445741E+02  6.92987886E+01  4.93472481E+00  1.33019815E+01
------------------------------------------------------------------------------------------------
  Sum                            2.26519625E+03  5.86515470E+02  8.38085157E-11  1.80000001E+02
```

critic2 took 7.6 s, reading the grids included, with 16 threads (AMD EPYC).

| Element | Valence | Mean N | Hirshfeld charge (e) | Bader charge (e) |
| --- | --- | --- | --- | --- |
| Ba | 10 | 9.614 | +0.386 | +1.626 |
| Sn | 14 | 13.492 | +0.508 | +1.366 |
| W | 14 | 13.307 | +0.693 | +2.979 |
| O | 6 | 6.295 | -0.295 | -1.200 |

The nominal charges are oxidation states that were assumed with the composition, and not calculated, so they need not be this structure's. Against them the mean Bader charges are Ba +1.63 for +2 (81%), Sn +1.37 for +2 (68%), W +2.98 for +6 (50%) and O -1.20 for -2 (60%).

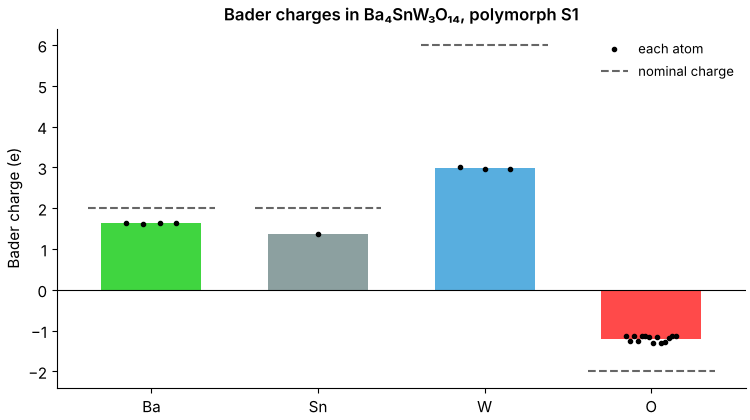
The Bader charge of each atom (dots) and each element's mean (bars), with the assumed nominal charges (dashed).

Neighbours are pairs with no third atom in the sphere that they span, and within 1.2 times either atom's nearest distance, with each distance scaled by the two covalent radii. A contact with under a fifth of the density of the densest one between the same elements is left out, as is one whose line dips twice. Along each pair's straight line the density of all electrons was interpolated, and its least value found. That lies close to the bond critical point of an unbent bond. It is low where closed shells touch, and higher where electrons are shared. Its place divides the distance into two radii.

| Pair | Distance (Å) | In the cell | Least density (e/Å³) | First radius (Å) | Second radius (Å) |
| --- | --- | --- | --- | --- | --- |
| W2–O3 | 1.805 | 2 | 1.420 | 0.96 | 0.85 |
| W1–O8 | 1.811 | 2 | 1.412 | 0.96 | 0.85 |
| W2–O1 | 1.813 | 2 | 1.407 | 0.96 | 0.85 |
| W2–O4 | 1.827 | 2 | 1.369 | 0.97 | 0.86 |
| W1–O7 | 1.849 | 1 | 1.287 | 0.98 | 0.87 |
| W2–O2 | 1.928 | 2 | 1.024 | 1.02 | 0.91 |
| W1–O6 | 1.968 | 1 | 0.935 | 1.04 | 0.92 |
| W2–O5 | 2.029 | 2 | 0.803 | 1.08 | 0.95 |
| W1–O2 | 2.082 | 2 | 0.693 | 1.08 | 1.00 |
| Sn–O5 | 2.100 | 2 | 0.603 | 1.07 | 1.03 |
| Sn–O6 | 2.114 | 1 | 0.577 | 1.08 | 1.04 |
| Ba2–O1 | 2.601 | 2 | 0.260 | 1.43 | 1.17 |
| Ba3–O8 | 2.704 | 2 | 0.211 | 1.46 | 1.24 |
| Ba2–O6 | 2.718 | 1 | 0.211 | 1.47 | 1.25 |
| Ba3–O4 | 2.722 | 2 | 0.202 | 1.47 | 1.25 |
| Ba3–O8 | 2.730 | 2 | 0.197 | 1.47 | 1.26 |
| Ba1–O8 | 2.744 | 2 | 0.192 | 1.48 | 1.26 |
| Ba2–O4 | 2.773 | 2 | 0.185 | 1.50 | 1.28 |
| Ba1–O3 | 2.792 | 2 | 0.174 | 1.51 | 1.28 |
| Ba1–O4 | 2.808 | 2 | 0.166 | 1.52 | 1.29 |
| Ba3–O1 | 2.863 | 2 | 0.147 | 1.55 | 1.32 |
| Ba3–O5 | 2.886 | 2 | 0.149 | 1.56 | 1.33 |
| Ba3–O5 | 2.911 | 2 | 0.146 | 1.57 | 1.34 |
| Ba2–O2 | 2.915 | 2 | 0.142 | 1.57 | 1.34 |
| Ba3–O7 | 2.916 | 2 | 0.140 | 1.57 | 1.34 |
| Ba1–O7 | 2.927 | 1 | 0.132 | 1.58 | 1.35 |
| Ba1–O1 | 2.979 | 2 | 0.119 | 1.61 | 1.37 |
| Ba3–O3 | 3.009 | 2 | 0.111 | 1.62 | 1.38 |
| Ba1–O2 | 3.042 | 2 | 0.105 | 1.64 | 1.40 |
| Ba3–O6 | 3.091 | 2 | 0.100 | 1.67 | 1.42 |
| Ba3–O2 | 3.171 | 2 | 0.086 | 1.68 | 1.49 |
| Ba2–Sn | 3.783 | 1 | 0.068 | 1.82 | 1.97 |

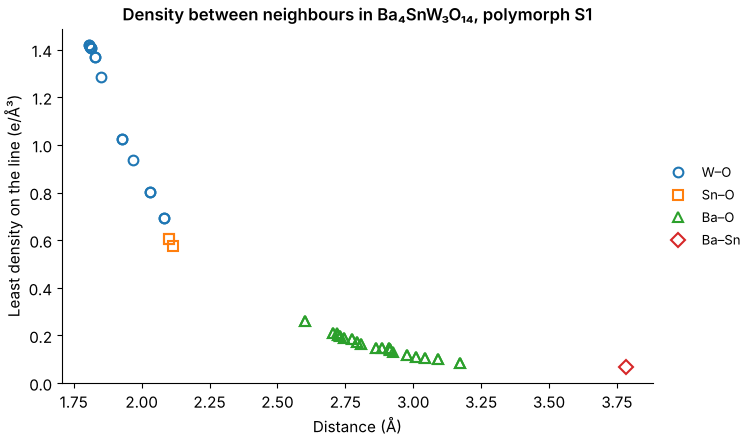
The least electron density on the straight line between each pair of neighbours, against their distance.

This is the density in e/Å³ along the densest contact of each pair of elements, against the share of the way from the first atom to the second.

| Share | W–O, 1.81 Å | Sn–O, 2.10 Å | Ba–O, 2.60 Å | Ba–Sn, 3.78 Å |
| --- | --- | --- | --- | --- |
| 0.15 | 135 | 31.4 | 29.5 | 5.72 |
| 0.20 | 40.9 | 20.3 | 8.64 | 2.02 |
| 0.25 | 16.1 | 10.6 | 3.21 | 1.05 |
| 0.30 | 8.34 | 4.86 | 1.8 | 0.502 |
| 0.35 | 4.77 | 2.25 | 1.14 | 0.229 |
| 0.40 | 2.86 | 1.16 | 0.705 | 0.112 |
| 0.45 | 1.89 | 0.73 | 0.436 | 0.0719 |
| 0.50 | 1.48 | 0.606 | 0.297 | 0.0713 |
| 0.55 | 1.44 | 0.645 | 0.26 | 0.0958 |
| 0.60 | 1.66 | 0.816 | 0.314 | 0.145 |
| 0.65 | 2.11 | 1.16 | 0.479 | 0.23 |
| 0.70 | 2.85 | 1.75 | 0.827 | 0.383 |
| 0.75 | 3.91 | 2.69 | 1.51 | 0.733 |
| 0.80 | 5.28 | 4.09 | 2.76 | 1.99 |
| 0.85 | 7.1 | 5.9 | 4.8 | 7.65 |

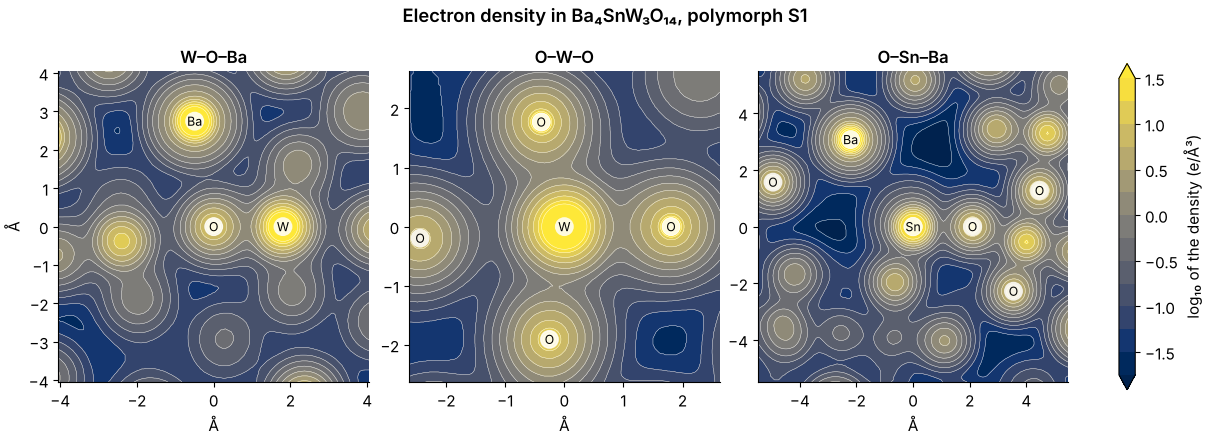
The density of all electrons in planes through W–O–Ba, O–W–O and O–Sn–Ba, with contours a quarter of a decade apart. Atoms within 0.35 Å of a plane are labelled.

The electron localisation function, ELF, is near 1 where electrons pair, 0.5 in a uniform gas, and near 0 between closed shells. It was found from the smooth valence orbitals on a grid of 48×48×48 points, so it is only qualitative near a nucleus, and means nothing inside the cores. These are its values along the same lines.

| Share | W–O | Sn–O | Ba–O | Ba–Sn |
| --- | --- | --- | --- | --- |
| 0.25 | 0.84 | 0.04 | 0.86 | 0.91 |
| 0.30 | 0.80 | 0.10 | 0.89 | 0.84 |
| 0.35 | 0.69 | 0.18 | 0.87 | 0.58 |
| 0.40 | 0.50 | 0.23 | 0.77 | 0.18 |
| 0.45 | 0.34 | 0.22 | 0.47 | 0.06 |
| 0.50 | 0.30 | 0.24 | 0.18 | 0.13 |
| 0.55 | 0.41 | 0.36 | 0.10 | 0.53 |
| 0.60 | 0.61 | 0.57 | 0.24 | 0.80 |
| 0.65 | 0.75 | 0.74 | 0.54 | 0.76 |
| 0.70 | 0.79 | 0.81 | 0.78 | 0.58 |
| 0.75 | 0.76 | 0.81 | 0.85 | 0.48 |

| Pair | Mean ELF where the density is least |
| --- | --- |
| W–O | 0.31 |
| Sn–O | 0.25 |
| Ba–O | 0.07 |
| Ba–Sn | 0.07 |

Its maxima above 0.6 that lie over 0.45 Å from every nucleus mark bonding pairs, lone pairs, or the closed outer shell of an anion or a cation. One this close to a heavy atom can lie inside its core. In a void with almost no density the function is unreliable. Those over 0.5 Å beyond the nearest atom's covalent radius aren't listed. This is the highest beside each site.

| Nearest site | ELF | Fractional position | Distance (Å) | Next nearest | Its distance (Å) |
| --- | --- | --- | --- | --- | --- |
| Ba2 | 0.92 | 0.146 0.500 0.500 | 0.85 | O1 | 2.45 |
| Ba3 | 0.91 | 0.625 0.688 0.104 | 0.85 | O3 | 2.37 |
| Ba1 | 0.91 | 0.000 0.062 0.062 | 0.82 | O2 | 2.36 |
| O1 | 0.88 | 0.188 0.604 0.792 | 0.60 | Ba2 | 2.24 |
| W2 | 0.88 | 0.042 0.542 0.021 | 0.46 | O1 | 1.62 |
| W1 | 0.87 | 0.542 0.042 0.062 | 0.45 | O8 | 1.55 |
| O8 | 0.87 | 0.354 0.208 0.896 | 0.62 | W1 | 2.42 |
| O4 | 0.87 | 0.208 0.188 0.375 | 0.62 | W2 | 2.38 |
| O7 | 0.87 | 0.708 0.875 0.875 | 0.56 | W1 | 2.31 |
| O5 | 0.86 | 0.708 0.396 0.729 | 0.59 | Sn | 2.17 |
| O3 | 0.86 | 0.979 0.792 0.250 | 0.63 | W2 | 1.85 |
| O6 | 0.86 | 0.708 0.375 0.375 | 0.58 | Ba2 | 2.14 |
| O2 | 0.85 | 0.729 0.250 0.000 | 0.57 | W1 | 1.74 |
| Sn | 0.84 | 0.375 0.604 0.583 | 1.50 | Ba2 | 2.44 |

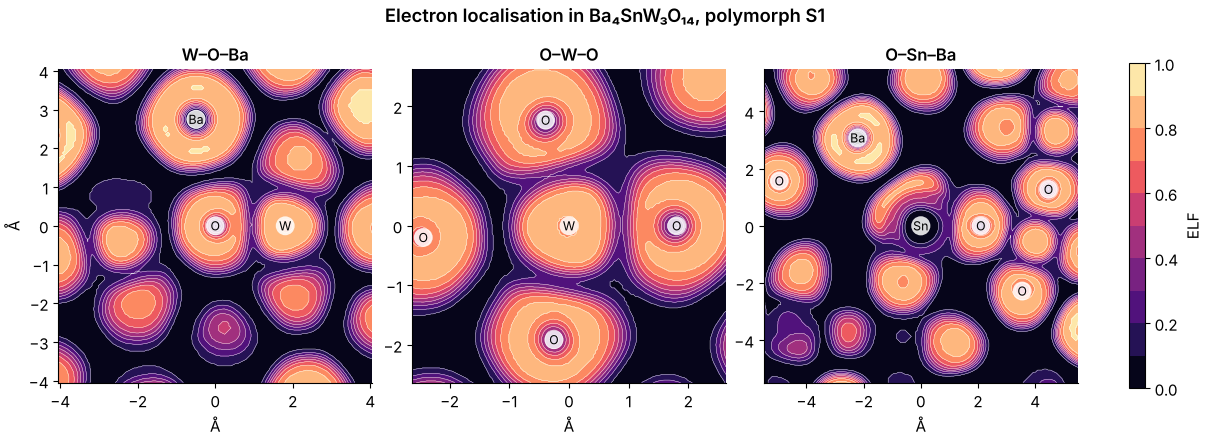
The electron localisation function of the valence electrons in planes through W–O–Ba, O–W–O and O–Sn–Ba. Atoms within 0.35 Å of a plane are labelled, and values inside their cores mean nothing. Any specks or ragged edges where the density is low are numerical noise.

VASP averages an electron's electrostatic energy in the smooth density over a small sphere round each nucleus. Between atoms of one element, a lower energy tends to bind the core electrons more tightly. It isn't a core level, which also feels exchange and correlation, and the true shape of the atom's own shells inside its sphere. So calculated core levels can split by more or less. These are VASP's values in eV, with the atoms in order of atomic number.

```
 average (electrostatic) potential at core
       1-118.2859       2-118.2070       3-118.2859       4-118.2070       5-119.0613
       6-119.0613       7-118.2655       8-118.1858       9-118.2655      10-118.1858
      11-118.0266      12-118.1272      13-118.4063      14-118.4063      15 -80.0650
      16 -85.7923      17 -85.6115      18 -86.0417      19 -86.0417      20 -99.9863
      21-100.1383      22-100.1383
```

| Site | Energy at the core (eV) | Below the element's mean (eV) | Madelung potential of the Bader charges (V) | Of the nominal charges (V) |
| --- | --- | --- | --- | --- |
| Ba1 | -85.792 | -0.08 | -14.93 | -19.72 |
| Ba2 | -85.612 | -0.26 | -14.35 | -19.04 |
| Ba3 | -86.042 | +0.17 | -14.33 | -19.30 |
| Sn | -80.065 | 0.00 | -15.06 | -23.78 |
| W1 | -99.986 | -0.10 | -32.89 | -60.94 |
| W2 | -100.138 | +0.05 | -32.01 | -59.92 |
| O1 | -118.286 | -0.07 | +13.24 | +23.70 |
| O2 | -118.207 | -0.15 | +15.15 | +28.69 |
| O3 | -119.061 | +0.71 | +14.05 | +27.67 |
| O4 | -118.266 | -0.09 | +13.50 | +23.96 |
| O5 | -118.186 | -0.17 | +13.76 | +22.52 |
| O6 | -118.027 | -0.33 | +13.40 | +22.47 |
| O7 | -118.127 | -0.23 | +13.32 | +23.82 |
| O8 | -118.406 | +0.05 | +13.28 | +23.76 |

The Madelung potentials are Ewald sums over point charges at the other nuclei. A higher one binds electrons more tightly, but it leaves out the atom's own charge and the shapes of its neighbours, so it need not follow small shifts. Their energy, E = ½ Σ qV, is -14.43 eV per atom with the Bader charges and -45.02 with the nominal ones.
